# Absorption with the atoms in motion: Mg5Sb4S2O9, polymorph S1

The nominal charges in Mg5Sb4S2O9 are Mg +2, Sb +3, S -2 and O -2.

## Absorption with the atoms in motion, of Mg5Sb4S2O9 in polymorph S1

Structure: S1 (P-1), 40 atoms; these results are for that ordering alone

Displacing a supercell's atoms lets light drive transitions that the static crystal forbids, by momentum or by symmetry, and it shifts and smears the allowed ones. So the independent-particle spectrum of the main supercell of 80 atoms, from the calculation of the gap against temperature, is compared at rest and as displaced for 300 K. Each is VASP's, in r²SCAN+rVV10 at the held density, on a 3×3×2 mesh of 9 distinct wave vectors, with Gaussians of 0.1 eV. It is used up to 6.73 eV, within which the empty bands cover every transition. The density comes from one wave vector and the mesh need not have the crystal's symmetry, so directions that should be alike can differ a little.

### At rest

The least gap on the mesh is 2.7292 eV. VASP printed these diagonal components:

```
  frequency dependent IMAGINARY DIELECTRIC FUNCTION (independent particle, no local field effects) density-density
     E(ev)      X         Y         Z
    2.000000    0.000000    0.000000    0.000000
    2.100000    0.000000    0.000000    0.000000
    2.200000    0.000000    0.000000    0.000000
    2.300000    0.000000    0.000000    0.000000
    2.400000    0.000000    0.000000    0.000000
    2.500000    0.000001    0.000007    0.000063
    2.600000    0.000109    0.000642    0.004495
    2.700000    0.002119    0.011106    0.046420
    2.800000    0.018867    0.056356    0.115019
    2.900000    0.077781    0.111939    0.205344
    3.000000    0.250968    0.178908    0.478253
    3.100000    1.006519    0.466569    1.373579
    3.200000    1.695988    0.572900    1.373904
    3.300000    1.934377    0.637614    1.297158
    3.400000    1.949712    0.825814    1.252637
    3.500000    2.736431    0.975825    1.589986
    3.600000    4.054305    1.281043    2.524441
    3.700000    4.397068    1.545583    2.420799
    3.800000    4.460080    1.552301    2.533410
    3.900000    5.351847    2.142974    3.240181
    4.000000    5.452258    2.757152    3.725304
    4.100000    5.693755    3.096248    3.975905
    4.200000    6.394325    3.766917    3.725720
    4.300000    6.851802    4.686240    3.988313
    4.400000    5.654075    4.550693    4.227952
    4.500000    4.761049    3.658744    4.013055
    4.600000    5.351742    3.796946    4.223411
    4.700000    5.638748    4.427477    4.608304
    4.800000    5.479668    5.017434    5.209875
    4.900000    4.800568    5.269433    5.390177
    5.000000    4.514223    5.406964    5.305180
    5.100000    4.951357    5.534772    5.165316
    5.200000    5.038200    5.374159    5.104265
    5.300000    4.668025    4.745654    4.711828
    5.400000    4.446873    4.728636    4.582157
    5.500000    4.451160    5.358540    4.317386
    5.600000    4.270281    5.125429    4.292307
    5.700000    3.936638    4.736453    4.217645
    5.800000    3.993275    5.042352    4.709373
    5.900000    4.245319    5.347163    4.863008
    6.000000    4.207679    5.528500    4.642980
    6.100000    3.933301    5.427692    4.526241
    6.200000    3.771771    4.967631    4.520372
    6.300000    3.794032    4.729968    4.752364
    6.400000    3.832704    4.825441    4.883726
    6.500000    3.613191    4.530225    4.936594
    6.600000    3.334508    4.204188    4.436816
    6.700000    3.205491    4.327804    3.974808
```

### At 300 K, pattern 1, forward

The least gap on the mesh is 2.5658 eV. VASP printed these diagonal components:

```
  frequency dependent IMAGINARY DIELECTRIC FUNCTION (independent particle, no local field effects) density-density
     E(ev)      X         Y         Z
    2.000000    0.000000    0.000000    0.000000
    2.100000    0.000000    0.000000    0.000000
    2.200000    0.000000    0.000000    0.000000
    2.300000    0.000003    0.000002    0.000003
    2.400000    0.000356    0.000160    0.000407
    2.500000    0.007600    0.003581    0.011592
    2.600000    0.048857    0.030116    0.081221
    2.700000    0.224112    0.131144    0.261593
    2.800000    0.648822    0.341587    0.670089
    2.900000    0.723306    0.450135    0.969478
    3.000000    0.911512    0.524565    1.130810
    3.100000    1.329533    0.605622    1.302349
    3.200000    1.647156    0.650159    1.302846
    3.300000    2.321286    0.836335    1.310597
    3.400000    3.002500    1.076114    1.390128
    3.500000    3.558724    1.417671    1.822637
    3.600000    3.861944    1.554615    2.066147
    3.700000    3.852884    1.597078    2.259893
    3.800000    4.595101    1.859338    2.738063
    3.900000    5.217540    2.395435    3.350491
    4.000000    5.290821    2.924473    3.286095
    4.100000    5.652150    3.607230    3.193827
    4.200000    5.405250    3.913624    3.302040
    4.300000    5.262138    4.007924    3.766518
    4.400000    5.378747    4.264848    4.058822
    4.500000    5.696137    4.705836    4.133988
    4.600000    5.474915    4.701775    4.441441
    4.700000    5.009030    4.651349    4.656999
    4.800000    4.740236    4.841955    4.702912
    4.900000    4.609105    5.114168    4.804627
    5.000000    4.607764    5.293975    4.761192
    5.100000    4.801025    5.349833    4.872094
    5.200000    4.748153    5.135373    4.852930
    5.300000    4.731077    4.954394    4.759380
    5.400000    4.490095    4.886135    4.629423
    5.500000    4.292178    5.030096    4.521348
    5.600000    4.353627    4.968812    4.457026
    5.700000    4.394822    4.952138    4.358183
    5.800000    4.352511    5.154945    4.312595
    5.900000    4.252476    5.360982    4.486815
    6.000000    3.970095    5.306109    4.658564
    6.100000    3.896951    4.874532    4.761193
    6.200000    3.792629    4.612360    4.828217
    6.300000    3.696181    4.532478    4.863691
    6.400000    3.575528    4.529250    4.797906
    6.500000    3.378434    4.394165    4.619857
    6.600000    3.289200    4.362662    4.555706
    6.700000    3.381369    4.482023    4.372487
```

### At 300 K, pattern 1, reversed

The least gap on the mesh is 2.5303 eV. VASP printed these diagonal components:

```
  frequency dependent IMAGINARY DIELECTRIC FUNCTION (independent particle, no local field effects) density-density
     E(ev)      X         Y         Z
    2.000000    0.000000    0.000000    0.000000
    2.100000    0.000000    0.000000    0.000000
    2.200000    0.000000    0.000000    0.000000
    2.300000    0.000021    0.000010    0.000046
    2.400000    0.001616    0.000997    0.003360
    2.500000    0.023099    0.017221    0.038221
    2.600000    0.136296    0.074418    0.093276
    2.700000    0.501567    0.152817    0.142797
    2.800000    1.009270    0.222198    0.332892
    2.900000    1.222278    0.359321    0.730673
    3.000000    1.188227    0.544826    1.191144
    3.100000    1.451501    0.690574    1.369954
    3.200000    2.013948    0.759204    1.597902
    3.300000    2.749688    0.924927    2.222894
    3.400000    3.206773    1.132044    2.365874
    3.500000    3.719845    1.388151    2.309970
    3.600000    4.006358    1.878992    2.494087
    3.700000    4.382242    2.270868    3.005880
    3.800000    4.499819    2.772746    3.337109
    3.900000    4.905211    3.445073    3.780663
    4.000000    5.404780    3.626552    3.944521
    4.100000    5.584268    3.783199    4.142528
    4.200000    5.914448    4.095564    4.429821
    4.300000    5.948464    4.299187    4.681657
    4.400000    5.816482    4.335194    4.926297
    4.500000    5.699562    4.381292    4.740588
    4.600000    5.624560    4.511413    4.498423
    4.700000    5.570649    4.634745    4.728465
    4.800000    5.542893    4.819170    5.006680
    4.900000    5.039627    4.970732    4.998896
    5.000000    4.627930    5.008769    5.063212
    5.100000    4.551496    5.100454    5.210035
    5.200000    4.518044    5.211218    5.118681
    5.300000    4.563807    5.141026    4.774545
    5.400000    4.477654    5.123786    4.556384
    5.500000    4.432252    5.190407    4.455684
    5.600000    4.388794    5.126024    4.469865
    5.700000    4.259019    5.163765    4.737139
    5.800000    4.222994    5.230911    4.857102
    5.900000    4.275929    5.303858    4.788437
    6.000000    4.137674    5.315202    4.683198
    6.100000    3.892550    5.053615    4.578850
    6.200000    3.860105    4.872885    4.524316
    6.300000    3.848638    4.790725    4.433034
    6.400000    3.694929    4.777970    4.408969
    6.500000    3.581614    4.628886    4.201004
    6.600000    3.466469    4.572702    4.046603
    6.700000    3.287346    4.529133    3.875402
```

### At 300 K, pattern 2, forward

The least gap on the mesh is 2.3443 eV. VASP printed these diagonal components:

```
  frequency dependent IMAGINARY DIELECTRIC FUNCTION (independent particle, no local field effects) density-density
     E(ev)      X         Y         Z
    2.000000    0.000000    0.000000    0.000000
    2.100000    0.000008    0.000016    0.000010
    2.200000    0.001072    0.001933    0.001177
    2.300000    0.022006    0.035470    0.020713
    2.400000    0.075802    0.103982    0.061653
    2.500000    0.083765    0.089921    0.118141
    2.600000    0.159708    0.163869    0.357700
    2.700000    0.327233    0.177317    0.464044
    2.800000    0.552550    0.209812    0.642045
    2.900000    0.892282    0.262170    0.765648
    3.000000    1.418497    0.376009    0.983479
    3.100000    1.780905    0.582099    1.226357
    3.200000    2.269755    0.809724    1.260150
    3.300000    2.944710    1.211293    1.447448
    3.400000    3.465346    1.640001    1.962777
    3.500000    3.856408    1.857688    2.580394
    3.600000    3.983380    1.999862    3.040707
    3.700000    4.501772    2.059632    3.197431
    3.800000    5.314618    2.249926    3.566337
    3.900000    5.970922    2.727373    3.801391
    4.000000    6.191696    3.549956    3.970716
    4.100000    6.049894    3.807318    3.921928
    4.200000    6.033925    3.942606    4.292925
    4.300000    5.986416    4.251880    4.631086
    4.400000    5.595011    4.441531    4.702981
    4.500000    5.317597    4.601803    4.577762
    4.600000    5.097200    4.664964    4.639205
    4.700000    4.977940    4.919579    4.818224
    4.800000    4.936689    4.984054    4.899065
    4.900000    4.923857    5.050323    4.949221
    5.000000    4.970284    5.288540    4.790234
    5.100000    4.863732    5.226438    4.811523
    5.200000    4.601595    4.915680    4.718336
    5.300000    4.488730    4.928177    4.452096
    5.400000    4.400486    5.032582    4.436746
    5.500000    4.302475    5.118132    4.562176
    5.600000    4.326053    5.232676    4.390055
    5.700000    4.395093    5.073955    4.392755
    5.800000    4.312926    5.097565    4.462391
    5.900000    4.360331    5.323187    4.779872
    6.000000    4.112026    5.152787    4.757010
    6.100000    3.966467    5.127765    4.641838
    6.200000    3.893468    5.047758    4.514192
    6.300000    3.733767    4.778679    4.432720
    6.400000    3.515964    4.529532    4.334445
    6.500000    3.436684    4.596662    4.330322
    6.600000    3.471744    4.742044    4.126078
    6.700000    3.452999    4.820269    3.990475
```

### At 300 K, pattern 2, reversed

The least gap on the mesh is 2.5226 eV. VASP printed these diagonal components:

```
  frequency dependent IMAGINARY DIELECTRIC FUNCTION (independent particle, no local field effects) density-density
     E(ev)      X         Y         Z
    2.000000    0.000000    0.000000    0.000000
    2.100000    0.000000    0.000000    0.000000
    2.200000    0.000000    0.000000    0.000000
    2.300000    0.000026    0.000021    0.000101
    2.400000    0.001758    0.001925    0.006150
    2.500000    0.020956    0.028729    0.060781
    2.600000    0.060141    0.078181    0.121165
    2.700000    0.152421    0.094802    0.148963
    2.800000    0.351706    0.159413    0.297388
    2.900000    0.516029    0.218306    0.414163
    3.000000    1.000447    0.313049    0.757663
    3.100000    1.390444    0.405490    1.090284
    3.200000    1.478127    0.641694    1.212273
    3.300000    1.827271    0.898822    1.763891
    3.400000    2.077847    1.128455    2.300049
    3.500000    2.662707    1.416331    2.311730
    3.600000    3.629715    1.621580    2.451734
    3.700000    4.641898    1.822186    2.779263
    3.800000    4.859039    2.187435    3.016204
    3.900000    4.965353    2.509099    3.058428
    4.000000    5.158970    2.769392    3.217093
    4.100000    5.804749    3.131011    3.339189
    4.200000    6.065477    3.390517    3.548965
    4.300000    5.905418    3.626374    3.625195
    4.400000    5.194767    3.831526    3.749397
    4.500000    4.902348    3.985596    4.370517
    4.600000    4.877727    4.313136    4.699988
    4.700000    4.976790    4.590807    4.838778
    4.800000    5.236376    4.908555    5.079206
    4.900000    5.369135    5.272981    5.152445
    5.000000    4.972981    5.234361    5.126608
    5.100000    4.713879    4.882456    4.927246
    5.200000    4.860593    4.968287    4.986430
    5.300000    4.810656    5.018384    5.070206
    5.400000    4.603678    5.246808    4.895433
    5.500000    4.290949    5.303233    4.671504
    5.600000    4.214705    5.479077    4.589644
    5.700000    4.196111    5.709449    4.567746
    5.800000    4.087414    5.757701    4.634187
    5.900000    3.958599    5.530545    4.702347
    6.000000    3.855474    5.120716    4.733358
    6.100000    3.817979    5.016086    4.837542
    6.200000    3.854857    5.143744    4.831402
    6.300000    3.789351    4.990857    4.950029
    6.400000    3.799342    4.599349    4.873778
    6.500000    3.748043    4.314699    4.555092
    6.600000    3.598262    4.321239    4.362478
    6.700000    3.570745    4.323359    4.188669
```

### The onset and the weight

VASP's data file has the same curves more finely. Averaged over the three directions, over steps of 0.02 eV, and over each pair of arrangements, they are:

```
E (eV), at rest, pattern 1, pattern 2
2.14 0.0000 0.0000 0.0001
2.16 0.0000 0.0000 0.0001
2.18 0.0000 0.0000 0.0003
2.20 0.0000 0.0000 0.0007
2.22 0.0000 0.0000 0.0015
2.24 0.0000 0.0000 0.0029
2.26 0.0000 0.0000 0.0051
2.28 0.0000 0.0000 0.0085
2.30 0.0000 0.0000 0.0131
2.32 0.0000 0.0000 0.0189
2.34 0.0000 0.0001 0.0253
2.36 0.0000 0.0003 0.0317
2.38 0.0000 0.0006 0.0374
2.40 0.0000 0.0012 0.0418
2.42 0.0000 0.0023 0.0450
2.44 0.0000 0.0041 0.0478
2.46 0.0000 0.0070 0.0514
2.48 0.0000 0.0112 0.0575
2.50 0.0000 0.0170 0.0673
2.52 0.0001 0.0246 0.0814
2.54 0.0002 0.0343 0.0991
2.56 0.0004 0.0461 0.1189
2.58 0.0009 0.0604 0.1387
2.60 0.0018 0.0776 0.1566
2.62 0.0033 0.0984 0.1717
2.64 0.0058 0.1236 0.1844
2.66 0.0093 0.1542 0.1964
2.68 0.0141 0.1915 0.2101
2.70 0.0199 0.2362 0.2278
2.72 0.0268 0.2884 0.2506
2.74 0.0345 0.3472 0.2781
2.76 0.0430 0.4106 0.3085
2.78 0.0526 0.4751 0.3394
2.80 0.0635 0.5371 0.3686
2.82 0.0760 0.5932 0.3955
2.84 0.0898 0.6412 0.4209
2.86 0.1042 0.6810 0.4468
2.88 0.1182 0.7138 0.4763
2.90 0.1317 0.7425 0.5120
2.92 0.1458 0.7701 0.5558
2.94 0.1638 0.7998 0.6087
2.96 0.1916 0.8335 0.6699
2.98 0.2362 0.8723 0.7375
3.00 0.3045 0.9153 0.8081
3.02 0.4002 0.9610 0.8775
3.04 0.5224 1.0067 0.9415
3.06 0.6636 1.0500 0.9967
3.08 0.8106 1.0894 1.0421
3.10 0.9473 1.1247 1.0789
3.12 1.0592 1.1574 1.1107
3.14 1.1380 1.1903 1.1423
3.16 1.1838 1.2274 1.1786
3.18 1.2051 1.2727 1.2236
3.20 1.2142 1.3293 1.2793
3.22 1.2225 1.3981 1.3461
3.24 1.2360 1.4773 1.4224
3.26 1.2546 1.5623 1.5058
3.28 1.2740 1.6473 1.5934
3.30 1.2893 1.7271 1.6822
3.32 1.2984 1.7984 1.7699
3.34 1.3031 1.8612 1.8553
3.36 1.3083 1.9180 1.9378
3.38 1.3199 1.9727 2.0177
3.40 1.3438 2.0292 2.0956
3.42 1.3842 2.0902 2.1717
3.44 1.4447 2.1565 2.2455
3.46 1.5278 2.2269 2.3163
3.48 1.6356 2.2989 2.3835
3.50 1.7689 2.3692 2.4474
3.52 1.9259 2.4352 2.5097
3.54 2.1010 2.4952 2.5729
3.56 2.2841 2.5490 2.6396
3.58 2.4615 2.5978 2.7114
3.60 2.6177 2.6437 2.7880
3.62 2.7386 2.6889 2.8676
3.64 2.8144 2.7354 2.9472
3.66 2.8426 2.7848 3.0240
3.68 2.8289 2.8378 3.0970
3.70 2.7873 2.8951 3.1670
3.72 2.7384 2.9579 3.2361
3.74 2.7046 3.0278 3.3070
3.76 2.7060 3.1072 3.3808
3.78 2.7545 3.1981 3.4567
3.80 2.8511 3.3010 3.5320
3.82 2.9861 3.4141 3.6035
3.84 3.1425 3.5323 3.6688
3.86 3.3020 3.6488 3.7281
3.88 3.4496 3.7560 3.7837
3.90 3.5770 3.8479 3.8390
3.92 3.6829 3.9213 3.8969
3.94 3.7709 3.9766 3.9584
3.96 3.8464 4.0175 4.0220
3.98 3.9143 4.0497 4.0845
4.00 3.9781 4.0798 4.1425
4.02 4.0390 4.1138 4.1938
4.04 4.0972 4.1558 4.2376
4.06 4.1524 4.2071 4.2753
4.08 4.2047 4.2658 4.3093
4.10 4.2554 4.3270 4.3425
4.12 4.3073 4.3843 4.3773
4.14 4.3653 4.4323 4.4155
4.16 4.4355 4.4680 4.4573
4.18 4.5231 4.4925 4.5014
4.20 4.6300 4.5101 4.5456
4.22 4.7528 4.5273 4.5870
4.24 4.8821 4.5499 4.6225
4.26 5.0048 4.5807 4.6494
4.28 5.1061 4.6190 4.6657
4.30 5.1726 4.6609 4.6703
4.32 5.1944 4.7008 4.6638
4.34 5.1660 4.7344 4.6480
4.36 5.0877 4.7602 4.6266
4.38 4.9652 4.7798 4.6045
4.40 4.8099 4.7968 4.5864
4.42 4.6378 4.8149 4.5764
4.44 4.4680 4.8355 4.5766
4.46 4.3196 4.8574 4.5868
4.48 4.2091 4.8775 4.6044
4.50 4.1476 4.8924 4.6259
4.52 4.1390 4.9001 4.6478
4.54 4.1786 4.9003 4.6676
4.56 4.2549 4.8946 4.6847
4.58 4.3527 4.8855 4.7000
4.60 4.4571 4.8755 4.7155
4.62 4.5577 4.8671 4.7336
4.64 4.6498 4.8620 4.7561
4.66 4.7340 4.8615 4.7841
4.68 4.8134 4.8661 4.8173
4.70 4.8916 4.8754 4.8537
4.72 4.9702 4.8883 4.8908
4.74 5.0485 4.9030 4.9256
4.76 5.1228 4.9179 4.9565
4.78 5.1871 4.9315 4.9833
4.80 5.2342 4.9420 5.0073
4.82 5.2584 4.9483 5.0305
4.84 5.2575 4.9493 5.0543
4.86 5.2344 4.9448 5.0784
4.88 5.1965 4.9354 5.1011
4.90 5.1537 4.9228 5.1192
4.92 5.1150 4.9093 5.1293
4.94 5.0867 4.8974 5.1290
4.96 5.0713 4.8897 5.1172
4.98 5.0683 4.8883 5.0946
5.00 5.0760 4.8943 5.0635
5.02 5.0926 4.9077 5.0276
5.04 5.1168 4.9267 4.9909
5.06 5.1473 4.9480 4.9569
5.08 5.1820 4.9671 4.9279
5.10 5.2168 4.9803 4.9045
5.12 5.2458 4.9849 4.8865
5.14 5.2618 4.9804 4.8725
5.16 5.2575 4.9682 4.8612
5.18 5.2276 4.9508 4.8513
5.20 5.1707 4.9307 4.8418
5.22 5.0901 4.9098 4.8322
5.24 4.9935 4.8888 4.8224
5.26 4.8912 4.8674 4.8125
5.28 4.7937 4.8449 4.8031
5.30 4.7097 4.8206 4.7948
5.32 4.6447 4.7944 4.7879
5.34 4.6009 4.7671 4.7826
5.36 4.5781 4.7402 4.7783
5.38 4.5743 4.7153 4.7742
5.40 4.5866 4.6942 4.7692
5.42 4.6108 4.6780 4.7620
5.44 4.6415 4.6668 4.7519
5.46 4.6720 4.6601 4.7387
5.48 4.6960 4.6563 4.7234
5.50 4.7081 4.6536 4.7083
5.52 4.7053 4.6502 4.6961
5.54 4.6873 4.6453 4.6895
5.56 4.6559 4.6390 4.6895
5.58 4.6135 4.6325 4.6957
5.60 4.5622 4.6275 4.7054
5.62 4.5043 4.6255 4.7155
5.64 4.4425 4.6269 4.7231
5.66 4.3819 4.6312 4.7267
5.68 4.3306 4.6374 4.7260
5.70 4.2987 4.6442 4.7224
5.72 4.2959 4.6510 4.7178
5.74 4.3276 4.6581 4.7142
5.76 4.3928 4.6663 4.7134
5.78 4.4822 4.6763 4.7170
5.80 4.5812 4.6886 4.7257
5.82 4.6734 4.7026 4.7387
5.84 4.7459 4.7170 4.7540
5.86 4.7923 4.7299 4.7681
5.88 4.8141 4.7395 4.7765
5.90 4.8180 4.7444 4.7750
5.92 4.8127 4.7435 4.7611
5.94 4.8058 4.7364 4.7348
5.96 4.8010 4.7230 4.6992
5.98 4.7979 4.7034 4.6596
6.00 4.7926 4.6782 4.6224
6.02 4.7805 4.6479 4.5928
6.04 4.7577 4.6138 4.5738
6.06 4.7232 4.5779 4.5653
6.08 4.6789 4.5424 4.5647
6.10 4.6290 4.5099 4.5679
6.12 4.5785 4.4821 4.5709
6.14 4.5310 4.4597 4.5710
6.16 4.4884 4.4420 4.5669
6.18 4.4513 4.4277 4.5588
6.20 4.4204 4.4151 4.5474
6.22 4.3975 4.4030 4.5333
6.24 4.3853 4.3911 4.5164
6.26 4.3861 4.3797 4.4966
6.28 4.4006 4.3695 4.4731
6.30 4.4258 4.3609 4.4457
6.32 4.4563 4.3533 4.4144
6.34 4.4851 4.3454 4.3801
6.36 4.5062 4.3347 4.3443
6.38 4.5158 4.3191 4.3089
6.40 4.5133 4.2970 4.2756
6.42 4.5000 4.2684 4.2461
6.44 4.4778 4.2350 4.2209
6.46 4.4475 4.1994 4.1995
6.48 4.4085 4.1650 4.1808
6.50 4.3593 4.1343 4.1636
6.52 4.2985 4.1089 4.1474
6.54 4.2270 4.0889 4.1324
6.56 4.1481 4.0733 4.1196
6.58 4.0676 4.0605 4.1100
6.60 3.9926 4.0489 4.1038
6.62 3.9297 4.0372 4.0999
6.64 3.8832 4.0250 4.0959
6.66 3.8541 4.0124 4.0889
6.68 3.8401 3.9997 4.0765
6.70 3.8363 3.9881 4.0574
```

Each is summed from zero, a row standing for 0.01 eV on either side, and the table gives the photon energy by which the area reaches each value. Areas are used since the mesh leaves spikes in the curve itself.

| Area under ε₂ from zero (eV) | Reached at rest by (eV) | At 300 K, pattern 1 (eV) | At 300 K, pattern 2 (eV) | Shift (meV) |
| --- | --- | --- | --- | --- |
| 0.01 | 2.861 | 2.649 | 2.521 | −276 ± 64 |
| 0.03 | 2.987 | 2.737 | 2.659 | −289 ± 39 |
| 0.1 | 3.106 | 2.868 | 2.876 | −234 ± 4 |
| 0.3 | 3.275 | 3.093 | 3.125 | −166 ± 16 |
| 1 | 3.660 | 3.504 | 3.519 | −149 ± 8 |
| 3 | 4.212 | 4.100 | 4.091 | −116 ± 4 |

The area in each window, in eV, shows how the motion changes the absorption there.

| Window (eV) | At rest | At 300 K |
| --- | --- | --- |
| 2.0 to 2.5 | 0.0000 | 0.0046 ± 0.0039 |
| 2.5 to 3.0 | 0.0337 | 0.1861 ± 0.0183 |
| 3.0 to 3.5 | 0.5805 | 0.7806 ± 0.0037 |
| 3.5 to 4.0 | 1.4740 | 1.6276 ± 0.0347 |
| 4.0 to 4.5 | 2.2970 | 2.2665 ± 0.0123 |
| 4.5 to 5.0 | 2.4329 | 2.4537 ± 0.0027 |
| 5.0 to 5.5 | 2.4579 | 2.4196 ± 0.0008 |
| 5.5 to 6.0 | 2.3015 | 2.3492 ± 0.0110 |
| 6.0 to 6.5 | 2.2584 | 2.2105 ± 0.0116 |

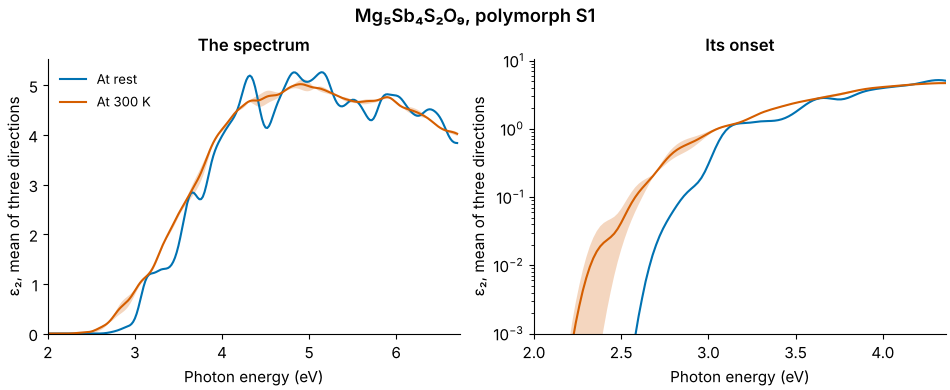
The imaginary part of the permittivity in a supercell of 80 atoms, at rest and displaced as at 300 K, on a linear and a logarithmic scale. The shading spans the two pairs of arrangements. Both curves have the same Gaussian smearing of 0.1 eV.

### Limits

The mesh's least gap at rest is 2.73 eV, against 2.75 eV at the wave vectors where the gap's shift was first followed,
  and 2.68 eV on a later band path. A mesh this coarse can leave false peaks in either curve, and no finer one was tried.

The smallest areas can follow the smearing's tail and each arrangement's outermost levels, whose least gaps on the mesh are 2.57, 2.53, 2.34 and 2.52 eV. Those depend on the supercell's size, so these shifts aren't the gap's.

Electrons and holes don't interact, the gap is that of r²SCAN+rVV10, and spin–orbit coupling, thermal expansion and polar waves longer than the supercell are left out.

The bars are half the difference between two pairs of arrangements, and at least one in the last digit. They cover sampling alone, and two pairs can agree by chance.

The displacements are those of PET-MAD's harmonic phonons, and DFT's restoring work on them is 1.05 times the harmonic one.

### Wall time and hardware

VASP, r²SCAN+rVV10, self-consistent density and optical spectrum of a supercell of 80 atoms: 24 min of wall time in one run, on 60 virtual x86-64 CPUs of shared hosts, with one rank on each or on every other one
VASP, r²SCAN+rVV10, self-consistent density and optical spectrum of a supercell of 80 atoms: a median of 50.5 min of wall time each (33 to 66 over 4 runs, to the nearest minute), on 16 virtual x86-64 CPUs of shared hosts
